# Absorption with the atoms in motion: Ba2AuF7, polymorph S1

The nominal charges in Ba2AuF7 are Ba +2, Au +3 and F -1.

## Absorption with the atoms in motion, of Ba2AuF7 in polymorph S1

Structure: S1 (C2/m), 20 atoms

Displacing a supercell's atoms lets light drive transitions that the static crystal forbids, by momentum or by symmetry, and it shifts and smears the allowed ones. So the independent-particle spectrum of the main supercell of 100 atoms, from the calculation of the gap against temperature, is compared at rest and as displaced for 300 K. Each is VASP's, in r²SCAN+rVV10 at the held density, on a 3×3×3 mesh of 14 distinct wave vectors, with Gaussians of 0.1 eV. It is used up to 6.19 eV, within which the empty bands cover every transition. The density comes from one wave vector and the mesh need not have the crystal's symmetry, so directions that should be alike can differ a little.

### At rest

The least gap on the mesh is 2.1905 eV. VASP printed these diagonal components:

```
  frequency dependent IMAGINARY DIELECTRIC FUNCTION (independent particle, no local field effects) density-density
     E(ev)      X         Y         Z
    1.000000    0.000000    0.000000    0.000000
    1.100000    0.000000    0.000000    0.000000
    1.200000    0.000000    0.000000    0.000000
    1.300000    0.000000    0.000000    0.000000
    1.400000    0.000000    0.000000    0.000000
    1.500000    0.000000    0.000000    0.000000
    1.600000    0.000000    0.000000    0.000000
    1.700000    0.000000    0.000000    0.000000
    1.800000    0.000000    0.000000    0.000000
    1.900000    0.000000    0.000000    0.000000
    2.000000    0.000000    0.000000    0.000000
    2.100000    0.000000    0.000000    0.000000
    2.200000    0.000000    0.000001    0.000000
    2.300000    0.000035    0.000061    0.000042
    2.400000    0.001586    0.002525    0.002616
    2.500000    0.019209    0.020407    0.035961
    2.600000    0.068896    0.038169    0.102990
    2.700000    0.138664    0.041795    0.120552
    2.800000    0.238464    0.074422    0.123316
    2.900000    0.384987    0.130676    0.146625
    3.000000    0.519655    0.228467    0.209636
    3.100000    0.543220    0.327899    0.287987
    3.200000    0.499210    0.419516    0.338782
    3.300000    0.501734    0.496464    0.348841
    3.400000    0.502278    0.488275    0.321660
    3.500000    0.429123    0.471488    0.309492
    3.600000    0.374341    0.436676    0.310453
    3.700000    0.320024    0.367195    0.369266
    3.800000    0.235504    0.210248    0.420108
    3.900000    0.232064    0.135083    0.501883
    4.000000    0.222750    0.226765    0.457346
    4.100000    0.148041    0.484366    0.374882
    4.200000    0.111646    0.587502    0.315491
    4.300000    0.072610    0.382842    0.188686
    4.400000    0.039780    0.166614    0.097640
    4.500000    0.029113    0.069230    0.060670
    4.600000    0.059461    0.094223    0.064630
    4.700000    0.146929    0.368439    0.129026
    4.800000    0.164070    0.362286    0.144188
    4.900000    0.553556    0.115725    0.525276
    5.000000    0.816629    0.138454    0.757114
    5.100000    0.551275    0.460018    0.474217
    5.200000    0.599885    0.801413    0.505520
    5.300000    0.722885    1.023729    0.633732
    5.400000    0.520144    1.461285    0.468786
    5.500000    0.147277    1.923196    0.126120
    5.600000    0.040750    1.475508    0.017602
    5.700000    0.062749    0.625564    0.019675
    5.800000    0.125697    0.735833    0.055848
    5.900000    0.151998    3.760326    0.114452
    6.000000    0.235059    7.347825    0.250630
    6.100000    0.918433    5.617290    0.851963
```

### At 300 K, pattern 1, forward

The least gap on the mesh is 2.0615 eV. VASP printed these diagonal components:

```
  frequency dependent IMAGINARY DIELECTRIC FUNCTION (independent particle, no local field effects) density-density
     E(ev)      X         Y         Z
    1.000000    0.000000    0.000000    0.000000
    1.100000    0.000000    0.000000    0.000000
    1.200000    0.000000    0.000000    0.000000
    1.300000    0.000000    0.000000    0.000000
    1.400000    0.000000    0.000000    0.000000
    1.500000    0.000000    0.000000    0.000000
    1.600000    0.000000    0.000000    0.000000
    1.700000    0.000000    0.000000    0.000000
    1.800000    0.000005    0.000001    0.000000
    1.900000    0.000367    0.000088    0.000035
    2.000000    0.004380    0.002253    0.000517
    2.100000    0.012985    0.017309    0.003322
    2.200000    0.030369    0.033091    0.010758
    2.300000    0.083254    0.044245    0.021530
    2.400000    0.131108    0.064623    0.044800
    2.500000    0.181990    0.088800    0.094603
    2.600000    0.268221    0.143660    0.170793
    2.700000    0.326065    0.196101    0.208612
    2.800000    0.395147    0.255673    0.228552
    2.900000    0.522067    0.369792    0.296977
    3.000000    0.485587    0.410839    0.322528
    3.100000    0.425711    0.417573    0.300137
    3.200000    0.429939    0.446855    0.296976
    3.300000    0.437461    0.453981    0.318087
    3.400000    0.415366    0.417792    0.320279
    3.500000    0.395893    0.367303    0.311279
    3.600000    0.356373    0.346396    0.358894
    3.700000    0.315226    0.354270    0.416601
    3.800000    0.291526    0.335638    0.395794
    3.900000    0.267197    0.323032    0.332614
    4.000000    0.248704    0.359893    0.308306
    4.100000    0.233575    0.393932    0.330223
    4.200000    0.229715    0.384714    0.333024
    4.300000    0.244444    0.370188    0.292826
    4.400000    0.288111    0.369096    0.278956
    4.500000    0.279880    0.359230    0.256070
    4.600000    0.244789    0.345704    0.241233
    4.700000    0.296768    0.436937    0.326979
    4.800000    0.439083    0.522324    0.414766
    4.900000    0.427040    0.720401    0.352497
    5.000000    0.447295    0.754948    0.378163
    5.100000    0.585489    0.809701    0.507156
    5.200000    0.612165    0.912318    0.515604
    5.300000    0.531024    1.124743    0.417624
    5.400000    0.463229    1.785400    0.359322
    5.500000    0.427617    2.190901    0.345813
    5.600000    0.439167    2.875800    0.356212
    5.700000    0.552962    3.739866    0.457693
    5.800000    1.452168    3.527978    1.113422
    5.900000    2.977929    3.496257    2.262779
    6.000000    3.236218    2.713559    2.608780
    6.100000    2.989591    2.066927    2.465433
```

### At 300 K, pattern 1, reversed

The least gap on the mesh is 1.4507 eV. VASP printed these diagonal components:

```
  frequency dependent IMAGINARY DIELECTRIC FUNCTION (independent particle, no local field effects) density-density
     E(ev)      X         Y         Z
    1.000000    0.000000    0.000000    0.000000
    1.100000    0.000000    0.000000    0.000000
    1.200000    0.000000    0.000002    0.000000
    1.300000    0.000024    0.000113    0.000013
    1.400000    0.000372    0.001110    0.000300
    1.500000    0.001923    0.002119    0.001590
    1.600000    0.004175    0.003289    0.003435
    1.700000    0.011825    0.011410    0.012078
    1.800000    0.040600    0.032559    0.035209
    1.900000    0.073969    0.051783    0.063837
    2.000000    0.120747    0.067500    0.089747
    2.100000    0.200285    0.097500    0.108307
    2.200000    0.328925    0.153800    0.151831
    2.300000    0.329325    0.182819    0.168195
    2.400000    0.277517    0.185051    0.156073
    2.500000    0.328675    0.198846    0.195019
    2.600000    0.408388    0.236448    0.216371
    2.700000    0.465766    0.270296    0.231929
    2.800000    0.475286    0.309494    0.258896
    2.900000    0.456537    0.381340    0.277362
    3.000000    0.437209    0.411487    0.297820
    3.100000    0.412519    0.402716    0.328537
    3.200000    0.374811    0.384387    0.350392
    3.300000    0.366270    0.398944    0.361099
    3.400000    0.371311    0.377656    0.387099
    3.500000    0.334198    0.361953    0.409426
    3.600000    0.259245    0.351585    0.405161
    3.700000    0.203095    0.351319    0.442149
    3.800000    0.162247    0.348035    0.408306
    3.900000    0.134960    0.372218    0.378706
    4.000000    0.115382    0.411054    0.357009
    4.100000    0.120930    0.408353    0.311264
    4.200000    0.129783    0.439264    0.271143
    4.300000    0.119660    0.397685    0.232840
    4.400000    0.142040    0.290825    0.203860
    4.500000    0.231619    0.247263    0.261058
    4.600000    0.377689    0.406810    0.390399
    4.700000    0.406575    0.754653    0.397679
    4.800000    0.459351    0.966121    0.468288
    4.900000    0.461267    0.936952    0.497314
    5.000000    0.395533    0.634652    0.394702
    5.100000    0.371280    0.772004    0.349672
    5.200000    0.420455    1.641725    0.396564
    5.300000    0.569039    2.351177    0.478994
    5.400000    0.606446    3.005163    0.452948
    5.500000    0.837751    4.307121    0.561419
    5.600000    1.421658    3.303453    0.992319
    5.700000    1.423727    2.037070    1.170297
    5.800000    1.761349    2.313100    1.609873
    5.900000    2.361441    2.620558    2.181177
    6.000000    2.321162    2.041018    2.076574
    6.100000    2.136326    1.919456    1.913849
```

### At 300 K, pattern 2, forward

The least gap on the mesh is 1.3884 eV. VASP printed these diagonal components:

```
  frequency dependent IMAGINARY DIELECTRIC FUNCTION (independent particle, no local field effects) density-density
     E(ev)      X         Y         Z
    1.000000    0.000000    0.000000    0.000000
    1.100000    0.000000    0.000000    0.000000
    1.200000    0.000000    0.000011    0.000002
    1.300000    0.000008    0.000194    0.000036
    1.400000    0.000035    0.000641    0.000099
    1.500000    0.000441    0.002532    0.000257
    1.600000    0.007456    0.005791    0.002749
    1.700000    0.035087    0.009589    0.014126
    1.800000    0.037102    0.012365    0.020846
    1.900000    0.029424    0.012176    0.020032
    2.000000    0.068651    0.020150    0.036654
    2.100000    0.196791    0.053794    0.107253
    2.200000    0.318170    0.098171    0.183400
    2.300000    0.282591    0.173389    0.165446
    2.400000    0.277138    0.259141    0.157371
    2.500000    0.315355    0.260267    0.184249
    2.600000    0.355646    0.279110    0.199744
    2.700000    0.375559    0.279081    0.215010
    2.800000    0.439271    0.308829    0.272726
    2.900000    0.506996    0.359239    0.313252
    3.000000    0.466180    0.401487    0.341254
    3.100000    0.433719    0.401796    0.380593
    3.200000    0.421256    0.399772    0.409349
    3.300000    0.429811    0.455995    0.444382
    3.400000    0.428234    0.486133    0.457991
    3.500000    0.411007    0.469413    0.488791
    3.600000    0.346567    0.424889    0.470245
    3.700000    0.282675    0.431121    0.437858
    3.800000    0.251607    0.476883    0.417326
    3.900000    0.220192    0.461697    0.368589
    4.000000    0.180271    0.400079    0.280404
    4.100000    0.153685    0.333912    0.222057
    4.200000    0.148827    0.329081    0.213620
    4.300000    0.217104    0.286725    0.261952
    4.400000    0.288059    0.337926    0.311880
    4.500000    0.289158    0.555767    0.312212
    4.600000    0.337234    0.515983    0.353065
    4.700000    0.493841    0.359986    0.469858
    4.800000    0.553137    0.441428    0.495998
    4.900000    0.439782    0.911201    0.411331
    5.000000    0.364564    1.502685    0.362246
    5.100000    0.390801    1.409190    0.379354
    5.200000    0.455872    1.103464    0.394040
    5.300000    0.572176    1.671327    0.446731
    5.400000    0.778261    2.022677    0.636694
    5.500000    1.029702    2.017253    0.914826
    5.600000    1.160996    2.733811    1.165037
    5.700000    1.575803    4.267938    1.716736
    5.800000    2.247409    3.856028    2.258415
    5.900000    3.034518    3.009770    2.776427
    6.000000    2.832838    3.276413    2.485739
    6.100000    1.828411    3.417962    1.533235
```

### At 300 K, pattern 2, reversed

The least gap on the mesh is 1.8611 eV. VASP printed these diagonal components:

```
  frequency dependent IMAGINARY DIELECTRIC FUNCTION (independent particle, no local field effects) density-density
     E(ev)      X         Y         Z
    1.000000    0.000000    0.000000    0.000000
    1.100000    0.000000    0.000000    0.000000
    1.200000    0.000000    0.000000    0.000000
    1.300000    0.000000    0.000000    0.000000
    1.400000    0.000000    0.000000    0.000000
    1.500000    0.000000    0.000000    0.000000
    1.600000    0.000001    0.000002    0.000000
    1.700000    0.000069    0.000138    0.000010
    1.800000    0.000826    0.001592    0.000198
    1.900000    0.002723    0.003327    0.002648
    2.000000    0.010561    0.005257    0.015504
    2.100000    0.027528    0.013618    0.034785
    2.200000    0.067546    0.037866    0.067508
    2.300000    0.112979    0.067286    0.097396
    2.400000    0.166949    0.128133    0.116382
    2.500000    0.218385    0.196596    0.152383
    2.600000    0.252113    0.194079    0.169479
    2.700000    0.344974    0.202553    0.196033
    2.800000    0.430223    0.234413    0.219869
    2.900000    0.452394    0.324886    0.254300
    3.000000    0.451668    0.390016    0.278178
    3.100000    0.430004    0.393912    0.286389
    3.200000    0.407277    0.389773    0.290052
    3.300000    0.421358    0.403912    0.330112
    3.400000    0.384800    0.397943    0.341603
    3.500000    0.336878    0.383112    0.338217
    3.600000    0.307511    0.381557    0.393056
    3.700000    0.271028    0.401687    0.420666
    3.800000    0.249434    0.406394    0.421800
    3.900000    0.237550    0.376322    0.400903
    4.000000    0.197849    0.355087    0.341695
    4.100000    0.179142    0.370978    0.348179
    4.200000    0.179807    0.430820    0.329448
    4.300000    0.160917    0.411992    0.231300
    4.400000    0.158447    0.329502    0.202586
    4.500000    0.152216    0.246347    0.183074
    4.600000    0.151683    0.220439    0.176695
    4.700000    0.202792    0.255692    0.204088
    4.800000    0.257864    0.400804    0.243949
    4.900000    0.421848    0.519904    0.370635
    5.000000    0.599217    0.545797    0.535650
    5.100000    0.607545    0.789212    0.574054
    5.200000    0.589981    0.989335    0.569753
    5.300000    0.517493    1.089870    0.529154
    5.400000    0.440152    1.203943    0.456690
    5.500000    0.343771    1.628324    0.340724
    5.600000    0.277599    2.496682    0.251104
    5.700000    0.397576    2.415788    0.332727
    5.800000    0.726200    2.054544    0.647195
    5.900000    1.548121    2.920822    1.411600
    6.000000    2.778362    3.937667    2.534636
    6.100000    3.017260    4.512177    2.704064
```

### The onset and the weight

VASP's data file has the same curves more finely. Averaged over the three directions, over steps of 0.02 eV, and over each pair of arrangements, they are:

```
E (eV), at rest, pattern 1, pattern 2
1.32 0.0000 0.0000 0.0001
1.34 0.0000 0.0001 0.0001
1.36 0.0000 0.0001 0.0001
1.38 0.0000 0.0002 0.0001
1.40 0.0000 0.0003 0.0001
1.42 0.0000 0.0004 0.0002
1.44 0.0000 0.0005 0.0002
1.46 0.0000 0.0007 0.0003
1.48 0.0000 0.0008 0.0004
1.50 0.0000 0.0009 0.0005
1.52 0.0000 0.0011 0.0008
1.54 0.0000 0.0012 0.0010
1.56 0.0000 0.0014 0.0014
1.58 0.0000 0.0016 0.0019
1.60 0.0000 0.0018 0.0027
1.62 0.0000 0.0022 0.0037
1.64 0.0000 0.0027 0.0050
1.66 0.0000 0.0034 0.0065
1.68 0.0000 0.0045 0.0082
1.70 0.0000 0.0059 0.0098
1.72 0.0000 0.0077 0.0111
1.74 0.0000 0.0099 0.0120
1.76 0.0000 0.0124 0.0125
1.78 0.0000 0.0152 0.0125
1.80 0.0000 0.0181 0.0121
1.82 0.0000 0.0210 0.0117
1.84 0.0000 0.0238 0.0113
1.86 0.0000 0.0265 0.0111
1.88 0.0000 0.0291 0.0112
1.90 0.0000 0.0317 0.0117
1.92 0.0000 0.0344 0.0129
1.94 0.0000 0.0372 0.0147
1.96 0.0000 0.0404 0.0174
1.98 0.0000 0.0438 0.0212
2.00 0.0000 0.0475 0.0262
2.02 0.0000 0.0516 0.0326
2.04 0.0000 0.0560 0.0406
2.06 0.0000 0.0610 0.0499
2.08 0.0000 0.0667 0.0606
2.10 0.0000 0.0734 0.0723
2.12 0.0000 0.0811 0.0848
2.14 0.0000 0.0899 0.0973
2.16 0.0000 0.0994 0.1093
2.18 0.0000 0.1091 0.1199
2.20 0.0000 0.1180 0.1286
2.22 0.0000 0.1257 0.1353
2.24 0.0000 0.1315 0.1401
2.26 0.0000 0.1354 0.1435
2.28 0.0000 0.1374 0.1465
2.30 0.0000 0.1382 0.1499
2.32 0.0001 0.1383 0.1544
2.34 0.0003 0.1383 0.1603
2.36 0.0006 0.1388 0.1674
2.38 0.0012 0.1404 0.1755
2.40 0.0023 0.1433 0.1842
2.42 0.0042 0.1478 0.1929
2.44 0.0071 0.1540 0.2012
2.46 0.0115 0.1618 0.2087
2.48 0.0176 0.1710 0.2154
2.50 0.0253 0.1814 0.2212
2.52 0.0344 0.1926 0.2260
2.54 0.0441 0.2043 0.2302
2.56 0.0538 0.2164 0.2340
2.58 0.0625 0.2286 0.2377
2.60 0.0699 0.2406 0.2417
2.62 0.0761 0.2519 0.2461
2.64 0.0815 0.2619 0.2509
2.66 0.0870 0.2705 0.2562
2.68 0.0931 0.2774 0.2622
2.70 0.1004 0.2831 0.2689
2.72 0.1085 0.2882 0.2766
2.74 0.1173 0.2938 0.2854
2.76 0.1263 0.3006 0.2953
2.78 0.1355 0.3095 0.3061
2.80 0.1455 0.3206 0.3176
2.82 0.1567 0.3336 0.3292
2.84 0.1697 0.3475 0.3405
2.86 0.1848 0.3613 0.3511
2.88 0.2020 0.3737 0.3605
2.90 0.2208 0.3838 0.3684
2.92 0.2408 0.3910 0.3748
2.94 0.2612 0.3952 0.3796
2.96 0.2814 0.3967 0.3833
2.98 0.3009 0.3961 0.3860
3.00 0.3192 0.3942 0.3881
3.02 0.3358 0.3916 0.3896
3.04 0.3508 0.3887 0.3903
3.06 0.3642 0.3859 0.3903
3.08 0.3760 0.3833 0.3894
3.10 0.3863 0.3812 0.3877
3.12 0.3950 0.3797 0.3856
3.14 0.4022 0.3788 0.3837
3.16 0.4083 0.3787 0.3829
3.18 0.4137 0.3793 0.3836
3.20 0.4192 0.3806 0.3864
3.22 0.4252 0.3824 0.3909
3.24 0.4318 0.3844 0.3968
3.26 0.4385 0.3865 0.4032
3.28 0.4445 0.3882 0.4093
3.30 0.4489 0.3893 0.4142
3.32 0.4509 0.3894 0.4174
3.34 0.4505 0.3886 0.4190
3.36 0.4477 0.3869 0.4190
3.38 0.4431 0.3845 0.4179
3.40 0.4374 0.3816 0.4161
3.42 0.4309 0.3784 0.4140
3.44 0.4242 0.3750 0.4117
3.46 0.4173 0.3714 0.4094
3.48 0.4104 0.3675 0.4071
3.50 0.4034 0.3633 0.4045
3.52 0.3964 0.3589 0.4017
3.54 0.3896 0.3546 0.3984
3.56 0.3834 0.3508 0.3948
3.58 0.3782 0.3480 0.3911
3.60 0.3739 0.3464 0.3873
3.62 0.3705 0.3459 0.3838
3.64 0.3675 0.3465 0.3806
3.66 0.3641 0.3473 0.3778
3.68 0.3592 0.3477 0.3757
3.70 0.3520 0.3470 0.3742
3.72 0.3420 0.3449 0.3732
3.74 0.3293 0.3412 0.3727
3.76 0.3152 0.3362 0.3723
3.78 0.3011 0.3301 0.3717
3.80 0.2889 0.3236 0.3705
3.82 0.2804 0.3173 0.3683
3.84 0.2767 0.3116 0.3646
3.86 0.2778 0.3071 0.3594
3.88 0.2828 0.3037 0.3525
3.90 0.2897 0.3015 0.3441
3.92 0.2963 0.3003 0.3345
3.94 0.3010 0.2999 0.3241
3.96 0.3030 0.2999 0.3133
3.98 0.3030 0.3000 0.3026
4.00 0.3024 0.3001 0.2926
4.02 0.3030 0.2999 0.2839
4.04 0.3066 0.2997 0.2769
4.06 0.3137 0.2995 0.2719
4.08 0.3240 0.2995 0.2691
4.10 0.3357 0.2997 0.2681
4.12 0.3463 0.3001 0.2685
4.14 0.3533 0.3005 0.2698
4.16 0.3546 0.3005 0.2711
4.18 0.3495 0.2997 0.2719
4.20 0.3378 0.2979 0.2719
4.22 0.3205 0.2950 0.2707
4.24 0.2983 0.2910 0.2687
4.26 0.2724 0.2864 0.2661
4.28 0.2441 0.2813 0.2636
4.30 0.2148 0.2763 0.2617
4.32 0.1861 0.2717 0.2611
4.34 0.1596 0.2678 0.2619
4.36 0.1366 0.2649 0.2641
4.38 0.1173 0.2630 0.2674
4.40 0.1015 0.2622 0.2714
4.42 0.0886 0.2623 0.2757
4.44 0.0778 0.2633 0.2799
4.46 0.0684 0.2652 0.2838
4.48 0.0601 0.2682 0.2871
4.50 0.0531 0.2727 0.2897
4.52 0.0481 0.2794 0.2914
4.54 0.0462 0.2888 0.2920
4.56 0.0489 0.3013 0.2919
4.58 0.0576 0.3168 0.2918
4.60 0.0732 0.3345 0.2926
4.62 0.0960 0.3539 0.2953
4.64 0.1248 0.3741 0.3006
4.66 0.1568 0.3946 0.3086
4.68 0.1880 0.4155 0.3191
4.70 0.2142 0.4366 0.3311
4.72 0.2318 0.4583 0.3439
4.74 0.2391 0.4804 0.3570
4.76 0.2371 0.5028 0.3702
4.78 0.2299 0.5246 0.3840
4.80 0.2241 0.5448 0.3990
4.82 0.2270 0.5616 0.4160
4.84 0.2449 0.5731 0.4357
4.86 0.2812 0.5779 0.4584
4.88 0.3343 0.5752 0.4842
4.90 0.3983 0.5656 0.5126
4.92 0.4633 0.5510 0.5426
4.94 0.5190 0.5344 0.5731
4.96 0.5570 0.5189 0.6023
4.98 0.5735 0.5073 0.6288
5.00 0.5698 0.5013 0.6514
5.02 0.5521 0.5017 0.6692
5.04 0.5286 0.5087 0.6819
5.06 0.5076 0.5220 0.6896
5.08 0.4955 0.5413 0.6925
5.10 0.4960 0.5662 0.6915
5.12 0.5092 0.5961 0.6876
5.14 0.5331 0.6305 0.6826
5.16 0.5644 0.6685 0.6787
5.18 0.5995 0.7088 0.6785
5.20 0.6355 0.7497 0.6842
5.22 0.6707 0.7894 0.6972
5.24 0.7043 0.8259 0.7176
5.26 0.7361 0.8583 0.7439
5.28 0.7661 0.8865 0.7737
5.30 0.7931 0.9121 0.8044
5.32 0.8153 0.9382 0.8335
5.34 0.8299 0.9683 0.8597
5.36 0.8350 1.0061 0.8828
5.38 0.8299 1.0541 0.9035
5.40 0.8164 1.1126 0.9231
5.42 0.7980 1.1799 0.9429
5.44 0.7788 1.2518 0.9642
5.46 0.7616 1.3231 0.9877
5.48 0.7469 1.3886 1.0145
5.50 0.7319 1.4444 1.0462
5.52 0.7118 1.4886 1.0848
5.54 0.6814 1.5213 1.1329
5.56 0.6372 1.5438 1.1925
5.58 0.5792 1.5577 1.2645
5.60 0.5111 1.5644 1.3481
5.62 0.4391 1.5651 1.4401
5.64 0.3708 1.5616 1.5357
5.66 0.3123 1.5569 1.6288
5.68 0.2674 1.5559 1.7130
5.70 0.2369 1.5647 1.7834
5.72 0.2199 1.5905 1.8373
5.74 0.2155 1.6400 1.8760
5.76 0.2249 1.7185 1.9045
5.78 0.2528 1.8276 1.9313
5.80 0.3082 1.9642 1.9661
5.82 0.4033 2.1199 2.0179
5.84 0.5504 2.2817 2.0929
5.86 0.7580 2.4335 2.1928
5.88 1.0264 2.5595 2.3144
5.90 1.3439 2.6471 2.4505
5.92 1.6855 2.6894 2.5906
5.94 2.0165 2.6865 2.7229
5.96 2.2989 2.6455 2.8360
5.98 2.5006 2.5786 2.9208
6.00 2.6052 2.4996 2.9721
6.02 2.6176 2.4215 2.9894
6.04 2.5649 2.3535 2.9767
6.06 2.4904 2.3010 2.9411
6.08 2.4436 2.2662 2.8913
6.10 2.4692 2.2498 2.8356
6.12 2.5993 2.2525 2.7802
6.14 2.8498 2.2749 2.7287
6.16 3.2217 2.3154 2.6820
```

Each is summed from zero, a row standing for 0.01 eV on either side, and the table gives the photon energy by which the area reaches each value. Areas are used since the mesh leaves spikes in the curve itself.

| Area under ε₂ from zero (eV) | Reached at rest by (eV) | At 300 K, pattern 1 (eV) | At 300 K, pattern 2 (eV) | Shift (meV) |
| --- | --- | --- | --- | --- |
| 0.01 | 2.652 | 2.037 | 2.108 | −580 ± 36 |
| 0.03 | 2.822 | 2.251 | 2.274 | −560 ± 12 |
| 0.1 | 3.081 | 2.649 | 2.625 | −444 ± 12 |
| 0.3 | 3.556 | 3.212 | 3.204 | −348 ± 4 |
| 1 | 5.470 | 5.107 | 5.089 | −372 ± 9 |

The area in each window, in eV, shows how the motion changes the absorption there.

| Window (eV) | At rest | At 300 K |
| --- | --- | --- |
| 1.0 to 1.5 | 0.0000 | 0.0001 ± 0.0001 |
| 1.5 to 2.0 | 0.0000 | 0.0064 ± 0.0016 |
| 2.0 to 2.5 | 0.0012 | 0.0622 ± 0.0037 |
| 2.5 to 3.0 | 0.0705 | 0.1512 ± 0.0009 |
| 3.0 to 3.5 | 0.2063 | 0.1957 ± 0.0045 |
| 3.5 to 4.0 | 0.1655 | 0.1738 ± 0.0090 |
| 4.0 to 4.5 | 0.1170 | 0.1390 ± 0.0030 |
| 4.5 to 5.0 | 0.1225 | 0.2135 ± 0.0137 |
| 5.0 to 5.5 | 0.3391 | 0.4120 ± 0.0173 |
| 5.5 to 6.0 | 0.4044 | 0.9662 ± 0.0105 |

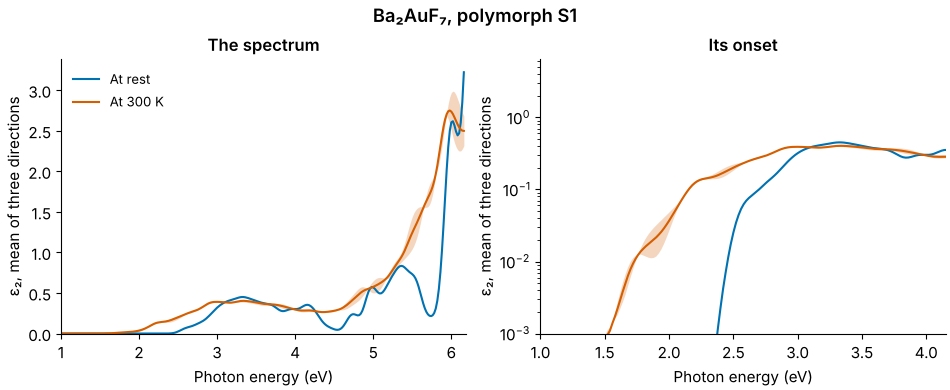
The imaginary part of the permittivity in a supercell of 100 atoms, at rest and displaced as at 300 K, on a linear and a logarithmic scale. The shading spans the two pairs of arrangements. Both curves have the same Gaussian smearing of 0.1 eV.

### Limits

The mesh's least gap at rest is 2.19 eV, against 2.18 eV at the wave vectors where the gap's shift is followed. A mesh this coarse can leave false peaks in either curve, and no finer one was tried.

The smallest areas can follow the smearing's tail and each arrangement's outermost levels, whose least gaps on the mesh are 2.06, 1.45, 1.39 and 1.86 eV. Those depend on the supercell's size, so these shifts aren't the gap's.

Electrons and holes don't interact, the gap is that of r²SCAN+rVV10, and spin–orbit coupling, thermal expansion and polar waves longer than the supercell are left out.

The bars are half the difference between two pairs of arrangements, and at least one in the last digit. They cover sampling alone, and two pairs can agree by chance.

The displacements are those of PET-MAD's harmonic phonons, and DFT's restoring work on them is 1.06 times the harmonic one.

### Wall time and hardware

VASP, r²SCAN+rVV10, self-consistent density and optical spectrum of a supercell of 100 atoms: a median of 78 min of wall time each (40 to 97 over 5 runs, to the nearest minute), on 60 virtual x86-64 CPUs of shared hosts, with one rank on each or on every other one
